# Thermal conductivity of the lattice: TiRe6Si2O18, polymorph S8

The DFT runs are in VASP (r²SCAN+rVV10).

The nominal charges in TiRe6Si2O18 are Ti +4, Re +4, Si +4 and O -2.

The phonons here are calculated in the learned interatomic potential that was used for the structure search.

Phonons carry heat in two ways. Each mode travels as a particle until it is scattered, which gives κ = Σ c·v·v·τ/V from its heat capacity c, group velocity v and lifetime τ. Where branches lie closer together than their widths, heat also passes between them like a wave. That second part, the coherence, comes from the terms of the Green–Kubo formula that join two different branches at one wave vector, each weighted by a Lorentzian of their difference in frequency with the sum of their widths. It is negligible in simple crystals, but its share grows with temperature, and it can dominate in large or soft cells. Both need the modes' widths, and so the cubic part of the energy.

## Polymorph S8

The structure (54 atoms in the primitive cell) is at rest in the potential, and its harmonic constants come from a supercell of 3456 atoms.

### How anharmonic it is

Six supercells were drawn at each temperature from the harmonic phonons' own distribution of displacements, with zero-point motion and without modes under 0.3 THz. The measure is the rms of the force that the harmonic constants miss, over the rms of the whole force. The test's supercell is smaller than the phonons', and has harmonic constants of its own. Perturbation theory is taken here to be rough where that passes 0.4.

| T (K) | All atoms | O | Si | Ti | Re |
| --- | --- | --- | --- | --- | --- |
| 100 | 0.138 | 0.123 | 0.207 | 0.151 | 0.143 |
| 300 | 0.148 | 0.137 | 0.204 | 0.172 | 0.148 |
| 600 | 0.189 | 0.183 | 0.252 | 0.209 | 0.179 |

### Third-order force constants

Each atom of the primitive cell was moved by ±0.03 Å along each axis, together with each atom within 4.64 Å of it, in a supercell of 378 atoms. That took 93,816 supercells. From the force F on a third atom, Φ = −[F(+,+) − F(+,−) − F(−,+) + F(−,−)]/(4h²), where h is the step. The constants were kept for the 62,322 ordered sets of three atoms, the first in the primitive cell, that all lie within that range of one another. They should not depend on the order of the three, and averaging over the orders changed them by 0.40%. They should also sum to zero over any one atom, since moving the whole crystal costs nothing. The cut-off breaks that rule slightly, and restoring it changed them by 2.17%.

### Widths

A mode decays into two others, or merges with one, at a rate given by the golden rule, and its width is that rate over 2π. The sum runs over a mesh of 108 wave vectors, of which 14 are distinct, with tetrahedra for the conservation of energy. Natural isotopes add a width that doesn't depend on temperature. Widths here are full widths in THz, and a lifetime is τ = 1/(2π × width). These are the optical modes at Γ. The rule fails for a mode that is wider than its frequency, and overstates the isotopes' width in a flat branch. Modes within 0.005 THz, as those are that symmetry makes equal, share their mean width. No separate long-range electric term is added to the phonons, so the splitting of longitudinal from transverse optical modes is missing at Γ and rough near it.

| Mode | THz | Width at 100 K | 300 K | 600 K | From isotopes | Lifetime at 300 K (ps) |
| --- | --- | --- | --- | --- | --- | --- |
| 4 | 1.12 | 0.0004 | 0.0044 | 0.0107 | 0.0000 | 36.1 |
| 5 | 1.12 | 0.0004 | 0.0044 | 0.0107 | 0.0000 | 36.1 |
| 6 | 1.88 | 0.0002 | 0.0021 | 0.0055 | 0.0000 | 75.0 |
| 7 | 1.88 | 0.0002 | 0.0021 | 0.0055 | 0.0000 | 75.0 |
| 8 | 2.47 | 0.0007 | 0.0071 | 0.0176 | 0.0000 | 22.4 |
| 9 | 2.47 | 0.0007 | 0.0071 | 0.0176 | 0.0000 | 22.4 |
| 10 | 2.55 | 0.0003 | 0.0022 | 0.0052 | 0.0000 | 73.7 |
| 11 | 2.63 | 0.0001 | 0.0009 | 0.0028 | 0.0000 | 169 |
| 12 | 3.37 | 0.0005 | 0.0148 | 0.0433 | 0.0000 | 10.7 |
| 13 | 3.37 | 0.0005 | 0.0148 | 0.0433 | 0.0000 | 10.7 |
| 14 | 3.59 | 0.0006 | 0.0165 | 0.0473 | 0.0000 | 9.62 |
| 15 | 3.59 | 0.0006 | 0.0165 | 0.0473 | 0.0000 | 9.62 |
| 16 | 4.62 | 0.0010 | 0.0088 | 0.0225 | 0.0001 | 17.8 |
| 17 | 4.78 | 0.0003 | 0.0029 | 0.0073 | 0.0005 | 47.9 |
| 18 | 5.61 | 0.0012 | 0.0067 | 0.0156 | 0.0004 | 22.4 |
| 19 | 5.85 | 0.0006 | 0.0105 | 0.0304 | 0.0005 | 14.4 |
| 20 | 5.89 | 0.0007 | 0.0109 | 0.0303 | 0.0006 | 13.9 |
| 21 | 5.95 | 0.0004 | 0.0066 | 0.0188 | 0.0004 | 22.6 |
| 22 | 6.00 | 0.0005 | 0.0102 | 0.0294 | 0.0001 | 15.6 |
| 23 | 6.27 | 0.0003 | 0.0070 | 0.0224 | 0.0001 | 22.5 |
| 24 | 6.29 | 0.0003 | 0.0079 | 0.0262 | 0.0001 | 19.9 |
| 25 | 6.92 | 0.0017 | 0.0098 | 0.0231 | 0.0009 | 14.9 |
| 26 | 6.92 | 0.0017 | 0.0098 | 0.0231 | 0.0009 | 14.9 |
| 27 | 6.92 | 0.0017 | 0.0098 | 0.0231 | 0.0009 | 14.9 |
| 28 | 6.92 | 0.0017 | 0.0098 | 0.0231 | 0.0009 | 14.9 |
| 29 | 7.15 | 0.0017 | 0.0116 | 0.0283 | 0.0001 | 13.6 |
| 30 | 7.15 | 0.0017 | 0.0116 | 0.0283 | 0.0001 | 13.6 |
| 31 | 7.16 | 0.0016 | 0.0111 | 0.0271 | 0.0001 | 14.2 |
| 32 | 7.16 | 0.0016 | 0.0111 | 0.0271 | 0.0001 | 14.2 |
| 33 | 7.49 | 0.0012 | 0.0114 | 0.0305 | 0.0001 | 13.9 |
| 34 | 7.49 | 0.0012 | 0.0114 | 0.0305 | 0.0001 | 13.9 |
| 35 | 7.49 | 0.0012 | 0.0114 | 0.0305 | 0.0001 | 13.9 |
| 36 | 7.49 | 0.0012 | 0.0114 | 0.0305 | 0.0001 | 13.9 |
| 37 | 8.09 | 0.0030 | 0.0225 | 0.0544 | 0.0000 | 7.06 |
| 38 | 8.09 | 0.0030 | 0.0225 | 0.0544 | 0.0000 | 7.06 |
| 39 | 8.19 | 0.0034 | 0.0279 | 0.0686 | 0.0005 | 5.61 |
| 40 | 8.19 | 0.0034 | 0.0279 | 0.0686 | 0.0005 | 5.61 |
| 41 | 8.41 | 0.0028 | 0.0232 | 0.0607 | 0.0003 | 6.77 |
| 42 | 8.41 | 0.0028 | 0.0232 | 0.0607 | 0.0003 | 6.77 |
| 43 | 8.66 | 0.0036 | 0.0312 | 0.0825 | 0.0050 | 4.40 |
| 44 | 8.66 | 0.0036 | 0.0312 | 0.0825 | 0.0050 | 4.40 |
| 45 | 9.15 | 0.0025 | 0.0230 | 0.0588 | 0.0003 | 6.81 |
| 46 | 9.15 | 0.0025 | 0.0230 | 0.0588 | 0.0003 | 6.81 |
| 47 | 9.41 | 0.0048 | 0.0394 | 0.0988 | 0.0017 | 3.87 |
| 48 | 9.41 | 0.0048 | 0.0394 | 0.0988 | 0.0017 | 3.87 |
| 49 | 9.85 | 0.0031 | 0.0282 | 0.0722 | 0.0012 | 5.40 |
| 50 | 9.85 | 0.0031 | 0.0282 | 0.0722 | 0.0012 | 5.40 |
| 51 | 9.96 | 0.0049 | 0.0369 | 0.0953 | 0.0020 | 4.09 |
| 52 | 9.96 | 0.0049 | 0.0369 | 0.0953 | 0.0020 | 4.09 |
| 53 | 10.84 | 0.0121 | 0.0848 | 0.2042 | 0.0109 | 1.66 |
| 54 | 10.96 | 0.0075 | 0.0295 | 0.0661 | 0.0010 | 5.21 |
| 55 | 10.96 | 0.0075 | 0.0295 | 0.0661 | 0.0010 | 5.21 |
| 56 | 11.00 | 0.0047 | 0.0225 | 0.0521 | 0.0008 | 6.83 |
| 57 | 11.00 | 0.0047 | 0.0225 | 0.0521 | 0.0008 | 6.83 |
| 58 | 11.27 | 0.0075 | 0.0287 | 0.0633 | 0.0026 | 5.09 |
| 59 | 11.27 | 0.0075 | 0.0287 | 0.0633 | 0.0026 | 5.09 |
| 60 | 11.35 | 0.0069 | 0.0401 | 0.0943 | 0.0020 | 3.78 |
| 61 | 11.35 | 0.0069 | 0.0401 | 0.0943 | 0.0020 | 3.78 |
| 62 | 11.35 | 0.0069 | 0.0401 | 0.0943 | 0.0020 | 3.78 |
| 63 | 11.39 | 0.0058 | 0.0218 | 0.0477 | 0.0004 | 7.19 |
| 64 | 11.39 | 0.0058 | 0.0218 | 0.0477 | 0.0004 | 7.19 |
| 65 | 11.44 | 0.0055 | 0.0211 | 0.0466 | 0.0006 | 7.33 |
| 66 | 11.44 | 0.0055 | 0.0211 | 0.0466 | 0.0006 | 7.33 |
| 67 | 12.21 | 0.0199 | 0.0627 | 0.1321 | 0.0008 | 2.51 |
| 68 | 12.28 | 0.0193 | 0.0570 | 0.1199 | 0.0002 | 2.78 |
| 69 | 13.24 | 0.0068 | 0.0232 | 0.0515 | 0.0004 | 6.76 |
| 70 | 13.27 | 0.0100 | 0.0376 | 0.0830 | 0.0007 | 4.15 |
| 71 | 13.50 | 0.0140 | 0.0434 | 0.0960 | 0.0001 | 3.66 |
| 72 | 13.50 | 0.0157 | 0.0496 | 0.1067 | 0.0002 | 3.20 |
| 73 | 13.94 | 0.0052 | 0.0242 | 0.0573 | 0.0006 | 6.41 |
| 74 | 13.99 | 0.0049 | 0.0238 | 0.0570 | 0.0003 | 6.59 |
| 75 | 14.13 | 0.0147 | 0.0754 | 0.1714 | 0.0050 | 1.98 |
| 76 | 14.13 | 0.0147 | 0.0754 | 0.1714 | 0.0050 | 1.98 |
| 77 | 14.13 | 0.0147 | 0.0754 | 0.1714 | 0.0050 | 1.98 |
| 78 | 14.13 | 0.0147 | 0.0754 | 0.1714 | 0.0050 | 1.98 |
| 79 | 14.15 | 0.0153 | 0.0796 | 0.1815 | 0.0114 | 1.75 |
| 80 | 14.15 | 0.0153 | 0.0796 | 0.1815 | 0.0114 | 1.75 |
| 81 | 14.15 | 0.0153 | 0.0796 | 0.1815 | 0.0114 | 1.75 |
| 82 | 14.15 | 0.0153 | 0.0796 | 0.1815 | 0.0114 | 1.75 |
| 83 | 15.14 | 0.0182 | 0.0577 | 0.1241 | 0.0331 | 1.75 |
| 84 | 15.29 | 0.0356 | 0.0921 | 0.1898 | 0.0036 | 1.66 |
| 85 | 15.29 | 0.0356 | 0.0921 | 0.1898 | 0.0036 | 1.66 |
| 86 | 15.29 | 0.0356 | 0.0921 | 0.1898 | 0.0036 | 1.66 |
| 87 | 15.29 | 0.0356 | 0.0921 | 0.1898 | 0.0036 | 1.66 |
| 88 | 15.38 | 0.0166 | 0.0458 | 0.0985 | 0.0084 | 2.93 |
| 89 | 15.39 | 0.0140 | 0.0368 | 0.0767 | 0.0038 | 3.92 |
| 90 | 15.43 | 0.0167 | 0.0421 | 0.0871 | 0.0064 | 3.28 |
| 91 | 15.45 | 0.0104 | 0.0303 | 0.0643 | 0.0068 | 4.28 |
| 92 | 15.49 | 0.0117 | 0.0358 | 0.0766 | 0.0050 | 3.90 |
| 93 | 15.71 | 0.0230 | 0.0570 | 0.1152 | 0.0091 | 2.41 |
| 94 | 15.73 | 0.0229 | 0.0591 | 0.1209 | 0.0073 | 2.40 |
| 95 | 15.76 | 0.0119 | 0.0393 | 0.0840 | 0.0066 | 3.47 |
| 96 | 15.77 | 0.0112 | 0.0366 | 0.0783 | 0.0061 | 3.72 |
| 97 | 15.85 | 0.0194 | 0.0536 | 0.1120 | 0.0071 | 2.62 |
| 98 | 15.85 | 0.0194 | 0.0536 | 0.1120 | 0.0071 | 2.62 |
| 99 | 15.94 | 0.0125 | 0.0291 | 0.0581 | 0.0021 | 5.10 |
| 100 | 16.06 | 0.0177 | 0.0592 | 0.1271 | 0.0071 | 2.40 |
| 101 | 16.45 | 0.0146 | 0.0551 | 0.1233 | 0.0000 | 2.89 |
| 102 | 16.45 | 0.0146 | 0.0551 | 0.1233 | 0.0000 | 2.89 |
| 103 | 16.47 | 0.0162 | 0.0607 | 0.1355 | 0.0000 | 2.62 |
| 104 | 16.47 | 0.0162 | 0.0607 | 0.1355 | 0.0000 | 2.62 |
| 105 | 16.55 | 0.0246 | 0.0595 | 0.1187 | 0.0000 | 2.67 |
| 106 | 16.59 | 0.0205 | 0.0505 | 0.1010 | 0.0011 | 3.08 |
| 107 | 17.39 | 0.0118 | 0.0354 | 0.0742 | 0.0036 | 4.09 |
| 108 | 17.39 | 0.0118 | 0.0354 | 0.0742 | 0.0036 | 4.09 |
| 109 | 17.41 | 0.0169 | 0.0472 | 0.0979 | 0.0056 | 3.01 |
| 110 | 17.41 | 0.0169 | 0.0472 | 0.0979 | 0.0056 | 3.01 |
| 111 | 17.96 | 0.0470 | 0.1217 | 0.2503 | 0.0342 | 1.02 |
| 112 | 17.96 | 0.0470 | 0.1217 | 0.2503 | 0.0342 | 1.02 |
| 113 | 18.01 | 0.0501 | 0.1226 | 0.2487 | 0.0171 | 1.14 |
| 114 | 18.01 | 0.0501 | 0.1226 | 0.2487 | 0.0171 | 1.14 |
| 115 | 18.38 | 0.0512 | 0.1270 | 0.2573 | 0.0073 | 1.18 |
| 116 | 18.38 | 0.0512 | 0.1270 | 0.2573 | 0.0073 | 1.18 |
| 117 | 18.40 | 0.0511 | 0.1281 | 0.2602 | 0.0040 | 1.20 |
| 118 | 18.40 | 0.0511 | 0.1281 | 0.2602 | 0.0040 | 1.20 |
| 119 | 18.82 | 0.0264 | 0.0827 | 0.1758 | 0.0216 | 1.53 |
| 120 | 18.82 | 0.0264 | 0.0827 | 0.1758 | 0.0216 | 1.53 |
| 121 | 18.82 | 0.0331 | 0.0978 | 0.2054 | 0.0371 | 1.18 |
| 122 | 18.82 | 0.0331 | 0.0978 | 0.2054 | 0.0371 | 1.18 |
| 123 | 19.06 | 0.0445 | 0.1194 | 0.2465 | 0.0039 | 1.29 |
| 124 | 19.06 | 0.0445 | 0.1194 | 0.2465 | 0.0039 | 1.29 |
| 125 | 19.11 | 0.0365 | 0.1100 | 0.2304 | 0.0000 | 1.45 |
| 126 | 19.11 | 0.0365 | 0.1100 | 0.2304 | 0.0000 | 1.45 |
| 127 | 19.80 | 0.1259 | 0.2149 | 0.3910 | 0.0000 | 0.740 |
| 128 | 19.80 | 0.1259 | 0.2149 | 0.3910 | 0.0000 | 0.740 |
| 129 | 19.83 | 0.1293 | 0.2215 | 0.4035 | 0.0058 | 0.700 |
| 130 | 19.83 | 0.1293 | 0.2215 | 0.4035 | 0.0058 | 0.700 |
| 131 | 21.44 | 0.1051 | 0.1887 | 0.3493 | 0.0030 | 0.830 |
| 132 | 21.44 | 0.1051 | 0.1887 | 0.3493 | 0.0030 | 0.830 |
| 133 | 21.62 | 0.1256 | 0.2032 | 0.3625 | 0.0042 | 0.767 |
| 134 | 21.62 | 0.1256 | 0.2032 | 0.3625 | 0.0042 | 0.767 |
| 135 | 21.63 | 0.0865 | 0.1642 | 0.3064 | 0.0032 | 0.951 |
| 136 | 21.65 | 0.1612 | 0.2676 | 0.4803 | 0.0017 | 0.591 |
| 137 | 21.65 | 0.1612 | 0.2676 | 0.4803 | 0.0017 | 0.591 |
| 138 | 21.99 | 0.0842 | 0.1455 | 0.2654 | 0.0050 | 1.06 |
| 139 | 21.99 | 0.0842 | 0.1455 | 0.2654 | 0.0050 | 1.06 |
| 140 | 22.07 | 0.1235 | 0.2182 | 0.3986 | 0.0018 | 0.723 |
| 141 | 22.07 | 0.1235 | 0.2182 | 0.3986 | 0.0018 | 0.723 |
| 142 | 22.23 | 0.1032 | 0.1740 | 0.3127 | 0.0042 | 0.893 |
| 143 | 22.23 | 0.1032 | 0.1740 | 0.3127 | 0.0042 | 0.893 |
| 144 | 22.59 | 0.0413 | 0.0730 | 0.1333 | 0.0041 | 2.06 |
| 145 | 24.36 | 0.1074 | 0.1740 | 0.3073 | 0.0000 | 0.915 |
| 146 | 24.36 | 0.1074 | 0.1740 | 0.3073 | 0.0000 | 0.915 |
| 147 | 24.37 | 0.1204 | 0.1945 | 0.3429 | 0.0002 | 0.818 |
| 148 | 24.37 | 0.1204 | 0.1945 | 0.3429 | 0.0002 | 0.818 |
| 149 | 24.55 | 0.1342 | 0.2068 | 0.3588 | 0.0117 | 0.728 |
| 150 | 24.55 | 0.1342 | 0.2068 | 0.3588 | 0.0117 | 0.728 |
| 151 | 24.56 | 0.1233 | 0.1900 | 0.3297 | 0.0112 | 0.791 |
| 152 | 24.56 | 0.1233 | 0.1900 | 0.3297 | 0.0112 | 0.791 |
| 153 | 24.66 | 0.0897 | 0.1408 | 0.2454 | 0.0083 | 1.07 |
| 154 | 25.34 | 0.1376 | 0.2023 | 0.3450 | 0.0077 | 0.758 |
| 155 | 25.34 | 0.1376 | 0.2023 | 0.3450 | 0.0077 | 0.758 |
| 156 | 25.62 | 0.2985 | 0.4199 | 0.7057 | 0.0013 | 0.378 |
| 157 | 26.75 | 0.1242 | 0.2073 | 0.3642 | 0.0000 | 0.768 |
| 158 | 26.81 | 0.0966 | 0.1660 | 0.2941 | 0.0000 | 0.958 |
| 159 | 28.00 | 0.1583 | 0.2289 | 0.3841 | 0.0049 | 0.681 |
| 160 | 28.00 | 0.1583 | 0.2289 | 0.3841 | 0.0049 | 0.681 |
| 161 | 28.16 | 0.2083 | 0.2960 | 0.4938 | 0.0002 | 0.537 |
| 162 | 28.17 | 0.2368 | 0.3358 | 0.5597 | 0.0000 | 0.474 |

Over the whole mesh at 300 K, with the branches numbered by frequency and the means weighted by heat capacity:

| Branch | Mean THz | Heat capacity (kJ/(m³ K)) | Mean speed (km/s) | Mean width (THz) | Particle conductivity (mW/(m K)) |
| --- | --- | --- | --- | --- | --- |
| 1 | 3.26 | 26.0 | 2.541 | 0.0076 | 2829.2 |
| 2 | 3.29 | 26.0 | 2.383 | 0.0082 | 2356.9 |
| 3 | 3.48 | 26.0 | 2.734 | 0.0062 | 4905.8 |
| 4 | 3.53 | 26.2 | 2.543 | 0.0070 | 1864.6 |
| 5 | 3.67 | 26.1 | 2.130 | 0.0061 | 1789.9 |
| 6 | 3.76 | 26.1 | 2.238 | 0.0066 | 2363.6 |
| 7 | 3.90 | 26.0 | 1.878 | 0.0077 | 866.2 |
| 8 | 3.96 | 26.0 | 2.173 | 0.0067 | 1988.9 |
| 9 | 4.19 | 25.9 | 2.096 | 0.0066 | 1656.1 |
| 10 | 4.29 | 25.9 | 1.607 | 0.0072 | 794.1 |
| 11 | 4.40 | 25.8 | 1.311 | 0.0077 | 857.3 |
| 12 | 4.49 | 25.8 | 1.188 | 0.0084 | 345.9 |
| 13 | 4.65 | 25.7 | 1.215 | 0.0083 | 339.7 |
| 14 | 4.73 | 25.7 | 1.673 | 0.0086 | 895.8 |
| 15 | 5.01 | 25.5 | 1.318 | 0.0092 | 421.3 |
| 16 | 5.15 | 25.4 | 1.568 | 0.0089 | 743.9 |
| 17 | 5.29 | 25.4 | 1.244 | 0.0091 | 339.3 |
| 18 | 5.38 | 25.3 | 1.126 | 0.0086 | 246.3 |
| 19 | 5.56 | 25.2 | 0.902 | 0.0092 | 332.1 |
| 20 | 5.58 | 25.2 | 0.990 | 0.0095 | 284.9 |
| 21 | 5.73 | 25.1 | 0.476 | 0.0098 | 43.0 |
| 22 | 5.75 | 25.1 | 0.532 | 0.0105 | 46.1 |
| 23 | 5.94 | 25.0 | 0.825 | 0.0102 | 108.5 |
| 24 | 5.96 | 25.0 | 0.782 | 0.0105 | 95.4 |
| 25 | 6.30 | 24.7 | 0.929 | 0.0109 | 147.7 |
| 26 | 6.32 | 24.7 | 0.905 | 0.0112 | 136.9 |
| 27 | 6.46 | 24.6 | 0.842 | 0.0107 | 121.1 |
| 28 | 6.50 | 24.6 | 0.850 | 0.0115 | 105.9 |
| 29 | 6.59 | 24.6 | 1.079 | 0.0124 | 146.3 |
| 30 | 6.61 | 24.5 | 1.044 | 0.0120 | 142.6 |
| 31 | 6.72 | 24.5 | 0.887 | 0.0140 | 84.6 |
| 32 | 6.80 | 24.4 | 0.711 | 0.0146 | 54.0 |
| 33 | 6.97 | 24.3 | 0.882 | 0.0128 | 104.4 |
| 34 | 7.02 | 24.3 | 0.986 | 0.0126 | 122.7 |
| 35 | 7.25 | 24.1 | 0.752 | 0.0146 | 59.1 |
| 36 | 7.31 | 24.1 | 0.382 | 0.0150 | 17.0 |
| 37 | 8.45 | 23.2 | 0.883 | 0.0269 | 61.1 |
| 38 | 8.47 | 23.2 | 0.850 | 0.0264 | 61.0 |
| 39 | 8.66 | 23.0 | 0.668 | 0.0346 | 26.6 |
| 40 | 8.68 | 23.0 | 0.802 | 0.0333 | 48.9 |
| 41 | 8.88 | 22.8 | 0.799 | 0.0322 | 31.4 |
| 42 | 8.96 | 22.8 | 0.632 | 0.0359 | 16.5 |
| 43 | 9.04 | 22.7 | 1.089 | 0.0328 | 88.9 |
| 44 | 9.07 | 22.7 | 1.079 | 0.0294 | 91.2 |
| 45 | 9.49 | 22.3 | 0.712 | 0.0512 | 17.3 |
| 46 | 9.55 | 22.2 | 0.496 | 0.0575 | 8.9 |
| 47 | 9.72 | 22.1 | 0.634 | 0.0363 | 14.2 |
| 48 | 9.75 | 22.1 | 0.626 | 0.0458 | 12.0 |
| 49 | 9.97 | 21.9 | 0.522 | 0.0354 | 16.3 |
| 50 | 10.01 | 21.8 | 0.453 | 0.0365 | 11.0 |
| 51 | 10.16 | 21.7 | 0.361 | 0.0320 | 5.6 |
| 52 | 10.20 | 21.7 | 0.324 | 0.0317 | 5.7 |
| 53 | 10.46 | 21.4 | 0.527 | 0.0372 | 11.3 |
| 54 | 10.49 | 21.4 | 0.758 | 0.0381 | 20.0 |
| 55 | 10.61 | 21.3 | 0.381 | 0.0317 | 7.2 |
| 56 | 10.64 | 21.3 | 0.242 | 0.0339 | 3.5 |
| 57 | 10.76 | 21.2 | 0.546 | 0.0376 | 10.5 |
| 58 | 10.80 | 21.1 | 0.614 | 0.0387 | 15.1 |
| 59 | 11.01 | 20.9 | 0.676 | 0.0292 | 22.2 |
| 60 | 11.04 | 20.9 | 0.486 | 0.0310 | 10.4 |
| 61 | 11.13 | 20.8 | 0.552 | 0.0310 | 16.4 |
| 62 | 11.16 | 20.8 | 0.505 | 0.0317 | 13.5 |
| 63 | 11.36 | 20.6 | 0.683 | 0.0360 | 20.8 |
| 64 | 11.38 | 20.6 | 0.603 | 0.0356 | 16.6 |
| 65 | 11.73 | 20.2 | 0.695 | 0.0703 | 10.4 |
| 66 | 11.74 | 20.2 | 0.747 | 0.0530 | 15.8 |
| 67 | 12.03 | 20.0 | 0.650 | 0.0406 | 13.7 |
| 68 | 12.11 | 19.9 | 0.937 | 0.0442 | 24.5 |
| 69 | 12.55 | 19.5 | 0.992 | 0.0424 | 30.3 |
| 70 | 12.65 | 19.3 | 0.837 | 0.0565 | 23.0 |
| 71 | 12.84 | 19.2 | 0.504 | 0.0663 | 7.1 |
| 72 | 12.92 | 19.1 | 0.611 | 0.0470 | 12.4 |
| 73 | 13.30 | 18.7 | 1.062 | 0.0470 | 26.8 |
| 74 | 13.44 | 18.6 | 0.738 | 0.0436 | 15.5 |
| 75 | 13.91 | 18.1 | 0.605 | 0.0481 | 9.9 |
| 76 | 14.00 | 18.0 | 0.548 | 0.0512 | 7.4 |
| 77 | 14.34 | 17.7 | 0.290 | 0.0683 | 1.4 |
| 78 | 14.37 | 17.7 | 0.296 | 0.0746 | 1.3 |
| 79 | 14.49 | 17.5 | 0.380 | 0.0796 | 2.3 |
| 80 | 14.50 | 17.5 | 0.413 | 0.0767 | 2.7 |
| 81 | 14.62 | 17.4 | 0.369 | 0.1113 | 2.1 |
| 82 | 14.64 | 17.4 | 0.364 | 0.1070 | 2.0 |
| 83 | 14.79 | 17.2 | 0.428 | 0.1110 | 2.3 |
| 84 | 14.85 | 17.2 | 0.440 | 0.1052 | 3.3 |
| 85 | 14.98 | 17.0 | 0.304 | 0.0688 | 1.5 |
| 86 | 15.00 | 17.0 | 0.312 | 0.0641 | 1.6 |
| 87 | 15.06 | 17.0 | 0.460 | 0.0669 | 3.5 |
| 88 | 15.09 | 16.9 | 0.450 | 0.0712 | 3.2 |
| 89 | 15.16 | 16.9 | 0.334 | 0.0782 | 2.6 |
| 90 | 15.19 | 16.8 | 0.267 | 0.0795 | 1.2 |
| 91 | 15.31 | 16.7 | 0.573 | 0.0699 | 5.4 |
| 92 | 15.33 | 16.7 | 0.383 | 0.0693 | 2.2 |
| 93 | 15.40 | 16.6 | 0.318 | 0.0734 | 2.0 |
| 94 | 15.42 | 16.6 | 0.278 | 0.0673 | 1.4 |
| 95 | 15.46 | 16.6 | 0.370 | 0.0739 | 1.9 |
| 96 | 15.50 | 16.5 | 0.332 | 0.0701 | 1.9 |
| 97 | 15.53 | 16.5 | 0.389 | 0.0697 | 3.0 |
| 98 | 15.56 | 16.5 | 0.385 | 0.0655 | 2.3 |
| 99 | 15.62 | 16.4 | 0.289 | 0.0634 | 1.5 |
| 100 | 15.66 | 16.4 | 0.406 | 0.0652 | 3.4 |
| 101 | 15.79 | 16.2 | 0.600 | 0.0746 | 5.9 |
| 102 | 15.84 | 16.2 | 0.529 | 0.0711 | 4.2 |
| 103 | 16.74 | 15.3 | 0.303 | 0.0805 | 1.3 |
| 104 | 16.74 | 15.3 | 0.300 | 0.0808 | 1.3 |
| 105 | 16.92 | 15.1 | 0.311 | 0.0717 | 1.6 |
| 106 | 16.92 | 15.1 | 0.303 | 0.0707 | 1.6 |
| 107 | 17.13 | 14.9 | 0.232 | 0.0622 | 0.9 |
| 108 | 17.14 | 14.9 | 0.226 | 0.0626 | 0.8 |
| 109 | 17.35 | 14.7 | 0.240 | 0.0638 | 0.9 |
| 110 | 17.36 | 14.7 | 0.238 | 0.0620 | 1.0 |
| 111 | 17.95 | 14.1 | 0.170 | 0.1485 | 0.2 |
| 112 | 17.98 | 14.1 | 0.190 | 0.1573 | 0.2 |
| 113 | 18.09 | 14.0 | 0.309 | 0.1485 | 0.8 |
| 114 | 18.13 | 14.0 | 0.351 | 0.1518 | 0.7 |
| 115 | 18.25 | 13.8 | 0.418 | 0.1828 | 0.8 |
| 116 | 18.28 | 13.8 | 0.435 | 0.1752 | 0.9 |
| 117 | 18.43 | 13.7 | 0.642 | 0.1441 | 2.6 |
| 118 | 18.50 | 13.6 | 0.612 | 0.1285 | 2.6 |
| 119 | 18.70 | 13.4 | 0.218 | 0.1050 | 0.4 |
| 120 | 18.72 | 13.4 | 0.277 | 0.1069 | 0.6 |
| 121 | 18.80 | 13.3 | 0.217 | 0.1176 | 0.5 |
| 122 | 18.82 | 13.3 | 0.216 | 0.1231 | 0.5 |
| 123 | 18.92 | 13.2 | 0.254 | 0.1085 | 0.6 |
| 124 | 18.95 | 13.2 | 0.238 | 0.1119 | 0.5 |
| 125 | 18.99 | 13.1 | 0.197 | 0.1033 | 0.4 |
| 126 | 19.01 | 13.1 | 0.257 | 0.1015 | 0.5 |
| 127 | 19.95 | 12.3 | 0.266 | 0.2055 | 0.3 |
| 128 | 19.97 | 12.2 | 0.250 | 0.2104 | 0.2 |
| 129 | 20.04 | 12.2 | 0.409 | 0.2034 | 0.9 |
| 130 | 20.13 | 12.1 | 0.537 | 0.1755 | 1.4 |
| 131 | 20.97 | 11.4 | 0.558 | 0.2109 | 1.4 |
| 132 | 21.05 | 11.3 | 0.612 | 0.2167 | 1.7 |
| 133 | 21.24 | 11.1 | 0.853 | 0.2026 | 2.7 |
| 134 | 21.33 | 11.1 | 0.537 | 0.2027 | 1.4 |
| 135 | 21.50 | 10.9 | 0.757 | 0.1868 | 2.5 |
| 136 | 21.59 | 10.8 | 0.856 | 0.1759 | 3.1 |
| 137 | 21.88 | 10.6 | 0.878 | 0.1930 | 3.7 |
| 138 | 21.98 | 10.5 | 0.827 | 0.1903 | 3.1 |
| 139 | 22.20 | 10.3 | 1.039 | 0.1810 | 3.7 |
| 140 | 22.31 | 10.2 | 1.004 | 0.1848 | 3.8 |
| 141 | 22.59 | 10.0 | 1.005 | 0.1989 | 3.0 |
| 142 | 22.70 | 9.9 | 0.996 | 0.1884 | 3.2 |
| 143 | 22.93 | 9.7 | 1.035 | 0.2017 | 3.5 |
| 144 | 23.02 | 9.7 | 1.191 | 0.1885 | 6.5 |
| 145 | 24.10 | 8.8 | 0.509 | 0.1549 | 1.1 |
| 146 | 24.16 | 8.8 | 0.468 | 0.1513 | 1.0 |
| 147 | 24.47 | 8.6 | 0.479 | 0.1972 | 0.7 |
| 148 | 24.50 | 8.5 | 0.447 | 0.1983 | 0.6 |
| 149 | 24.60 | 8.5 | 0.651 | 0.2049 | 1.6 |
| 150 | 24.62 | 8.5 | 0.682 | 0.2050 | 1.7 |
| 151 | 24.83 | 8.3 | 0.594 | 0.2054 | 1.0 |
| 152 | 24.91 | 8.3 | 0.748 | 0.1973 | 1.6 |
| 153 | 25.04 | 8.2 | 0.501 | 0.2329 | 0.8 |
| 154 | 25.07 | 8.1 | 0.592 | 0.2379 | 1.1 |
| 155 | 25.30 | 8.0 | 0.355 | 0.2612 | 0.3 |
| 156 | 25.33 | 8.0 | 0.485 | 0.2728 | 0.6 |
| 157 | 25.60 | 7.8 | 0.790 | 0.2848 | 2.2 |
| 158 | 25.63 | 7.7 | 0.706 | 0.2825 | 2.1 |
| 159 | 27.77 | 6.4 | 0.206 | 0.2721 | 0.1 |
| 160 | 27.77 | 6.4 | 0.208 | 0.2661 | 0.1 |
| 161 | 27.91 | 6.3 | 0.232 | 0.3617 | 0.1 |
| 162 | 27.91 | 6.3 | 0.239 | 0.3621 | 0.1 |

The heat capacity comes to 2.86 MJ/(m³ K), and the last column to 28.8 W/(m K). The mean mode moves at 0.79 km/s and has a width of 0.065 THz, against a mean spacing between branches of 28.16/162 = 0.17 THz. Weighted by the particle conductivity, the median speed is 3.65 km/s, the median lifetime 29 ps and the median mean free path 101 nm.

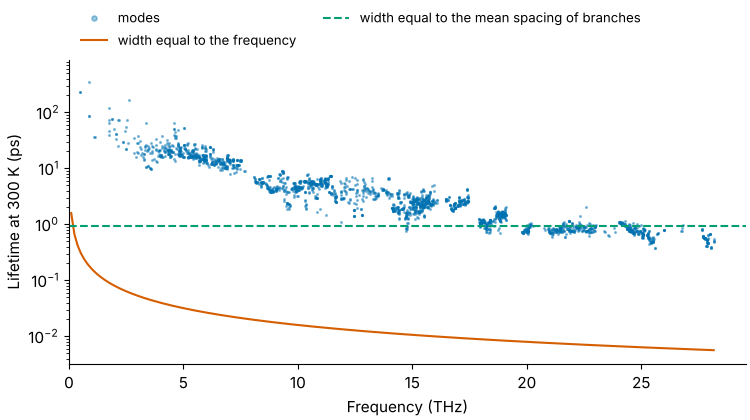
The lifetimes at 300 K of 2,265 modes of S8, picked at random from the mesh's distinct wave vectors. Modes below the dashed line overlap their neighbours, as do some above it where branches crowd. Below the solid line a mode would hardly oscillate, and none of those drawn lies there.

### The conductivity

Conductivities are in W/(m K). x, y and z are the Cartesian axes in which the conventional cell's unit vectors are a = (1.000, 0.000, 0.000), b = (−0.500, 0.866, 0.000), c = (0.000, 0.000, 1.000).

| T (K) | xx | yy | zz | yz | xz | xy | Mean as particles | Mean between branches | Mean in total | Width ÷ frequency, capped at 100%, mean by heat capacity |
| --- | --- | --- | --- | --- | --- | --- | --- | --- | --- | --- |
| 50 | 723.163 | 723.163 | 1137.189 | 0.000 | 0.000 | 0.000 | 861.133 | 0.038 | 861.171 | 0.0% |
| 100 | 208.685 | 208.685 | 195.073 | 0.000 | 0.000 | 0.000 | 203.874 | 0.273 | 204.148 | 0.0% |
| 150 | 98.002 | 98.002 | 80.358 | 0.000 | 0.000 | 0.000 | 91.738 | 0.382 | 92.120 | 0.1% |
| 200 | 59.022 | 59.022 | 46.884 | 0.000 | 0.000 | 0.000 | 54.588 | 0.388 | 54.976 | 0.2% |
| 300 | 31.465 | 31.465 | 24.717 | 0.000 | 0.000 | 0.000 | 28.788 | 0.428 | 29.216 | 0.4% |
| 400 | 21.472 | 21.472 | 16.873 | 0.000 | 0.000 | 0.000 | 19.456 | 0.483 | 19.939 | 0.6% |
| 500 | 16.448 | 16.448 | 12.961 | 0.000 | 0.000 | 0.000 | 14.756 | 0.529 | 15.286 | 0.7% |
| 600 | 13.427 | 13.427 | 10.624 | 0.000 | 0.000 | 0.000 | 11.928 | 0.565 | 12.493 | 0.9% |
| 750 | 10.622 | 10.622 | 8.466 | 0.000 | 0.000 | 0.000 | 9.301 | 0.602 | 9.903 | 1.2% |
| 900 | 8.849 | 8.849 | 7.111 | 0.000 | 0.000 | 0.000 | 7.642 | 0.628 | 8.270 | 1.4% |

At 300 K the principal values are 24.7, 31.5 and 31.5, and the terms between branches give 1% of the mean. From 300 to 600 K the mean goes as T to the power −1.23, where particles with a classical heat capacity would give −1. The value at 50 K hangs on few modes, and is the least sure.

With the heat capacity C, the mean conductivity gives the diffusivity κ/C, which sets how fast a change of temperature spreads, and the effusivity √(κC), which sets how much heat a surface takes up.

| T (K) | κ (W/(m K)) | C (MJ/(m³ K)) | Diffusivity (mm²/s) | Effusivity (W √s/(m² K)) |
| --- | --- | --- | --- | --- |
| 100 | 204 | 0.792 | 258 | 12710 |
| 300 | 29.2 | 2.86 | 10.2 | 9150 |
| 600 | 12.5 | 3.86 | 3.24 | 6940 |

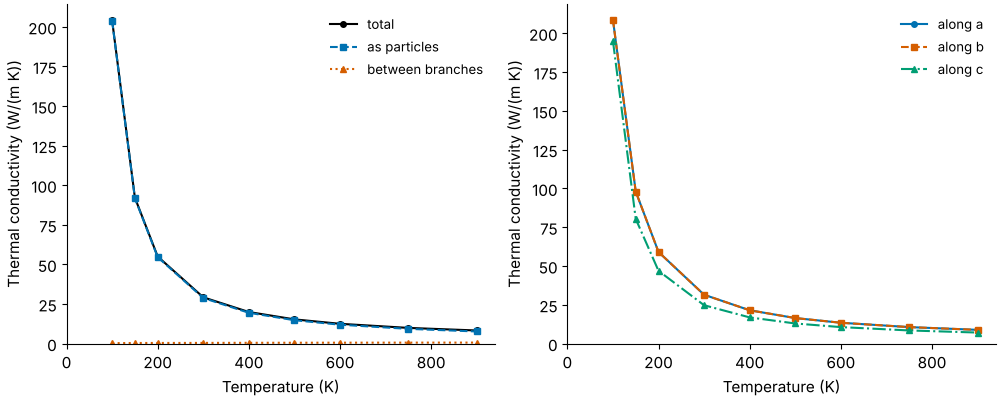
The lattice's thermal conductivity of S8, from the first run (on a mesh, with Lorentzian lines), as the mean over directions with its two parts (left), and in total along the conventional cell's axes (right).

### Which phonons carry it

| Frequency (THz) | Particle conductivity at 300 K (mW/(m K)) |
| --- | --- |
| 0.00 to 1.41 | 3789.5 |
| 1.41 to 2.82 | 7293.3 |
| 2.82 to 4.23 | 10690.2 |
| 4.23 to 5.63 | 4413.3 |
| 5.63 to 7.04 | 1453.7 |
| 7.04 to 8.45 | 156.2 |
| 8.45 to 9.86 | 435.9 |
| 9.86 to 11.27 | 171.4 |
| 11.27 to 12.68 | 131.7 |
| 12.68 to 14.08 | 99.3 |
| 14.08 to 15.49 | 45.3 |
| 15.49 to 16.90 | 27.9 |
| 16.90 to 18.31 | 8.3 |
| 18.31 to 19.72 | 9.3 |
| 19.72 to 21.13 | 5.9 |
| 21.13 to 22.54 | 26.1 |
| 22.54 to 23.94 | 14.1 |
| 23.94 to 25.35 | 11.9 |
| 25.35 to 26.76 | 4.3 |
| 26.76 to 28.17 | 0.3 |

| Mean free path up to (nm) | Share of the particle conductivity |
| --- | --- |
| 1.9 | 0.6% |
| 3.9 | 1.4% |
| 7.7 | 2.8% |
| 15 | 6.1% |
| 31 | 13.6% |
| 62 | 29.5% |
| 124 | 55.4% |
| 247 | 80.2% |
| 495 | 84.1% |
| 990 | 91.5% |
| 1982 | 91.5% |

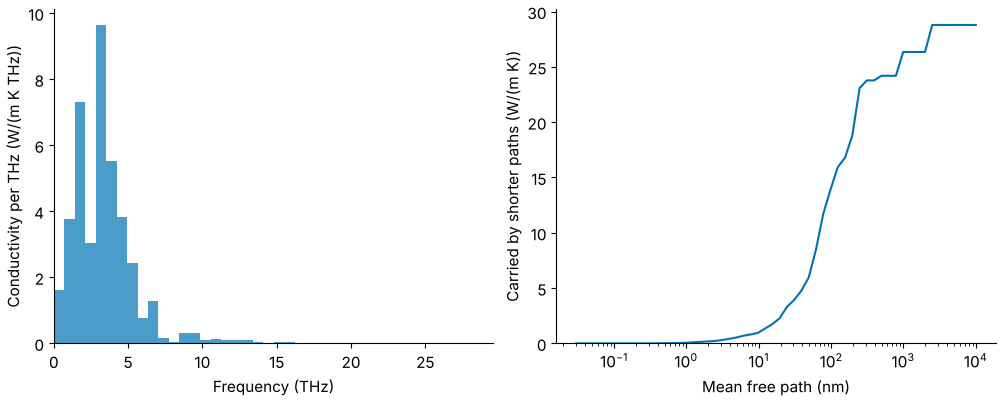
Which phonons of S8 carry the particle part of the conductivity at 300 K, by frequency (left) and accumulated over mean free path (right). Half of it comes from under 3.1 THz, and half from paths shorter than 101 nm.

Walls a distance L apart add a rate of about v/L to each mode. This is the mean conductivity with them, taking the terms between branches as unchanged, beside that of an isotopically pure crystal.

| T (K) | Large crystal | L = 10 nm | L = 30 nm | L = 100 nm | L = 1,000 nm | No isotopes |
| --- | --- | --- | --- | --- | --- | --- |
| 100 | 204 | 3.25 | 8.35 | 22.3 | 92.0 | 223 |
| 300 | 29.2 | 4.15 | 7.95 | 13.9 | 24.2 | 29.7 |
| 600 | 12.5 | 3.47 | 5.59 | 8.13 | 11.3 | 12.6 |

### Convergence

At 300 K, as means over directions in W/(m K):

| Run | Wave vectors | Range of the constants (Å) | As particles | Between branches | Total |
| --- | --- | --- | --- | --- | --- |
| Main | 108 | 4.64 | 28.788 | 0.428 | 29.216 |
| Coarser mesh | 36 | 4.64 | 22.436 | 0.523 | 22.959 |
| Coarser mesh and shorter range | 36 | 3.89 | 21.441 | 0.510 | 21.951 |

The bar below also uses the test against r²SCAN+rVV10 that was made for the thermal expansion, in which the potential's harmonic forces were 1.01 times DFT's, and its anharmonic ones 0.98 times.

The runs' differences give an error bar on the mean at 300 K. Where the finer mesh gives more, what a mesh misses is taken to go as its spacing. The particle part goes as the harmonic constants to the power 3.5, over the square of the cubic ones, and the coherence roughly as the root of the harmonic ones. Scaling each set to match DFT's forces gives the last two rows.

| Source | Arithmetic | Change (W/(m K)) |
| --- | --- | --- |
| Mesh, carried on to an endless one | (29.216 − 22.959)/(∛(108/36) − 1) | 14.148 |
| Range of the constants | 21.951 − 22.959 | −1.008 |
| The potential against DFT, in the particle part | 28.788 × (0.98²/1.01^3.5 − 1) | −2.086 |
| The potential against DFT, in the coherence | 0.428 × (1/√1.01 − 1) | −0.002 |

The root of the sum of their squares is 14.336 W/(m K).

A finite mesh misses the longest sound waves, and relaxation times treat collisions that keep the crystal momentum as if they resisted the flow. Both tend to make the value too low, and leaving out four-phonon scattering and defects makes it too high.

## The polymorph's values

At 300 K the mean is 29 ± 14 W/(m K). That bar is the mean's alone, and covers the mesh and the range of the third-order constants, and the potential's difference from DFT. It doesn't cover the harmonic supercell's size, four-phonon scattering, the shift of frequencies with temperature or defects, which may matter more.

At 300 K S8 conducts 31.5, 31.5 and 24.7 W/(m K) along its conventional axes a, b and c. Half of its particle part comes from mean free paths under 101 nm, and grains of 30 nm would bring the mean down to 7.95 W/(m K).

A screw axis or glide plane pairs bands on the zone's faces. Where the mesh has points there, their heat can be counted as coherence, so that share may be too high and the particle part too low. The total is hardly affected, but the figures for grains and free paths rest on the particle part. Along the cell's longest repeat S8 conducts 24.7 W/(m K) at 300 K on the main mesh, and 0.666 on the coarser one. The main mesh is fine along that line and coarse across it, which can overstate the sound waves that run that way. So that value and the anisotropy aren't converged. In S8 a coarser mesh changes the value at 300 K by −21%, so it isn't converged to better than that. No separate long-range electric term is added to the phonons, so the splitting of longitudinal from transverse optical modes is missing at Γ and rough near it. The values are for a perfect crystal, and assume that the phase survives at each temperature.

## Warnings and later runs

These are from the report's output for this calculation, and apply here too.

The mesh misses the longest sound waves, which its part of the bar doesn't cover.
